# The electronic structure of MnVFeCl8, state by state (part 1 of 2)

The nominal charges in MnVFeCl8 are Mn +2, V +4, Fe +2 and Cl -1. A search with a learned interatomic potential found its low states, of which a few were chosen to stand for the rest. The states were relaxed in DFT (VASP 6.6.1, r²SCAN+rVV10, PAW, a cutoff of 600 eV, no spin-orbit coupling and no U), keeping their symmetry. They were picked by the potential's energies, as the lowest states of the close polymorphs and of some unlike ones, with samples of the orderings, so some low states are left out. The relaxations used a coarser k-mesh than the final energies and bands. Spins started parallel, so other magnetic orders weren't tried here. A structure is given by its space group, its conventional cell in Å and degrees, and one atom of each site, with its Wyckoff position and fractional coordinates. Wave vectors and meshes refer to the primitive cell that was calculated, which isn't always the one printed. An atom's neighbours are those within 1.2 times the distance of its nearest, with each distance scaled by the two atoms' covalent radii, and any within the sum of those radii.

F1-1, one ordering of polymorph F1, has 22 atoms in the cell that was calculated.
Its relaxation, from the learned potential's structure, with the volume in Å³/atom, the pressure in GPa, the largest force in eV/Å and the energy in meV/atom above the last step's:
22.753 +0.58 0.109 +0.55
23.211 +0.16 0.108 +0.77
22.872 +0.06 0.055 +0.13
22.928 +0.01 0.079 +0.08
22.873 +0.15 0.014 0.00
Relaxed:
P2221; a 7.104, b 7.193, c 9.848, α 90.0, β 90.0, γ 90.0
Mn 2a 0.768 0.000 0.500
V 2d 0.500 0.751 0.250
Fe 2b 0.227 0.500 0.000
Cl 4e 0.267 0.511 0.239
Cl 4e 0.736 0.975 0.249
Cl 4e 0.009 0.266 0.015
Cl 4e 0.510 0.740 0.496
Mn has 6 Cl at 2.49–2.62 Å; V has 6 Cl at 2.33–2.42 Å; Fe has 6 Cl at 2.29–2.55 Å.
By those neighbours, no two Mn share an anion; no two V share an anion; no two Fe share an anion. All the bonds between cations and anions together form sheets.

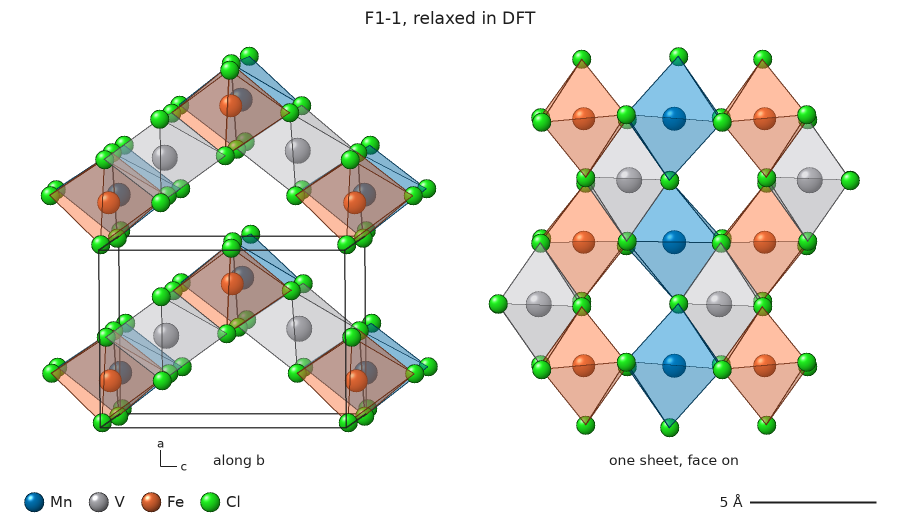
F1-1, relaxed in DFT, seen along b (left) and as one sheet, face on (right), with its conventional cell outlined. Polyhedra are drawn round Mn, V and Fe.

Volume 22.87 Å³/atom. Energy +1.5 meV/atom above DFT's lowest, where the learned potential had 0.0 above its own lowest of these.
On the final k-mesh, 3×3×3, the largest force is 0.016 eV/Å.
The gap is 0.32 eV, and the smallest direct one 0.86 eV.
The valence top lies at R in the up spin, and is 37% V d, 34% Mn d and 25% Cl p, 2-fold degenerate or nearly so. Its inverse masses along x, y and z, as a mean over those bands, are 0.15, 0.20 and 0.27 per electron mass.
The conduction bottom lies at Γ in the down spin, and is 95% Fe d and 4% Cl p. Its inverse masses along x, y and z are 0.18, 0.37 and 0.07 per electron mass.
The net moment's size is 24.00 μB for the 22 atoms, with Cl 0.01 to 0.14, V 1.73, Mn 4.39 and Fe 3.98 in the atoms' spheres.
The relaxation and the bands in r²SCAN+rVV10 took 2322 s on 60 CPU cores (Intel(R) Xeon(R) Processor).
The bands nearest the valence top, in eV from it, for the up spin:
Γ: -0.68 -0.68 -0.47 -0.46 -0.04 -0.02 -0.02 0.00 0.86 0.87 2.64 2.64 3.14 3.15 4.67 5.03
X: -0.63 -0.61 -0.57 -0.51 -0.16 -0.14 -0.04 -0.02 0.96 0.97 2.48 2.48 3.17 3.18 5.63 5.65
S: -0.72 -0.69 -0.45 -0.45 -0.27 -0.26 -0.06 0.01 1.06 1.07 2.31 2.33 3.21 3.22 6.12 6.15
Y: -0.73 -0.70 -0.47 -0.44 -0.21 -0.15 -0.10 -0.07 0.95 0.97 2.50 2.50 3.17 3.18 5.86 6.03
Z: -0.61 -0.61 -0.47 -0.47 -0.07 -0.07 -0.02 -0.02 0.88 0.88 2.64 2.64 3.13 3.13 5.37 5.37
U: -0.60 -0.60 -0.54 -0.54 -0.12 -0.12 -0.05 -0.05 0.98 0.98 2.48 2.48 3.20 3.20 5.78 5.78
R: -0.78 -0.78 -0.58 -0.58 -0.25 -0.25 0.02 0.02 1.07 1.07 2.32 2.32 3.23 3.23 6.23 6.23
T: -0.71 -0.71 -0.58 -0.58 -0.14 -0.14 -0.03 -0.03 0.96 0.96 2.50 2.50 3.19 3.19 6.03 6.03
0.5 of the way from Γ to X: -0.67 -0.64 -0.53 -0.48 -0.09 -0.06 -0.04 -0.02 0.92 0.92 2.55 2.56 3.16 3.16 5.03 5.29
0.5 of the way from X to S: -0.65 -0.63 -0.55 -0.53 -0.15 -0.15 -0.10 -0.03 1.01 1.02 2.39 2.41 3.19 3.20 5.87 5.88
0.5 of the way from S to Y: -0.73 -0.70 -0.46 -0.44 -0.24 -0.20 -0.07 -0.04 1.01 1.02 2.40 2.41 3.19 3.20 6.00 6.09
0.5 of the way from Y to Γ: -0.65 -0.62 -0.54 -0.53 -0.12 -0.08 -0.06 -0.03 0.91 0.92 2.57 2.57 3.16 3.16 5.09 5.32
0.5 of the way from Γ to Z: -0.65 -0.65 -0.47 -0.46 -0.07 -0.05 -0.01 -0.01 0.87 0.87 2.64 2.64 3.13 3.14 4.88 5.22
0.5 of the way from Z to U: -0.57 -0.57 -0.53 -0.53 -0.10 -0.10 -0.04 -0.04 0.93 0.93 2.56 2.56 3.17 3.17 5.57 5.57
0.5 of the way from U to R: -0.69 -0.69 -0.54 -0.54 -0.21 -0.21 -0.01 -0.01 1.02 1.02 2.40 2.40 3.21 3.21 6.00 6.00
0.5 of the way from R to T: -0.75 -0.75 -0.58 -0.58 -0.19 -0.19 0.00 0.00 1.02 1.02 2.41 2.41 3.21 3.21 6.13 6.13
0.5 of the way from T to Z: -0.59 -0.59 -0.58 -0.58 -0.12 -0.12 -0.02 -0.02 0.92 0.92 2.57 2.57 3.16 3.16 5.66 5.66
0.5 of the way from X to U: -0.62 -0.60 -0.57 -0.52 -0.14 -0.12 -0.05 -0.03 0.97 0.97 2.48 2.48 3.18 3.19 5.70 5.71
0.5 of the way from Y to T: -0.73 -0.71 -0.54 -0.50 -0.17 -0.14 -0.06 -0.05 0.95 0.97 2.50 2.50 3.18 3.19 5.92 6.03
0.5 of the way from S to R: -0.76 -0.72 -0.52 -0.51 -0.26 -0.25 -0.02 0.02 1.06 1.07 2.31 2.32 3.22 3.23 6.17 6.19
The bands nearest the valence top, in eV from it, for the down spin:
Γ: -2.08 -1.93 -1.87 -1.60 -1.57 -1.54 -1.44 -1.44 0.34 0.36 0.43 0.46 0.55 0.56 1.29 1.30
X: -2.00 -2.00 -1.90 -1.83 -1.70 -1.69 -1.62 -1.52 0.39 0.40 0.47 0.48 0.49 0.52 1.29 1.30
S: -2.21 -2.17 -2.03 -1.89 -1.84 -1.82 -1.72 -1.60 0.46 0.48 0.49 0.49 0.51 0.51 1.09 1.10
Y: -2.04 -1.97 -1.90 -1.78 -1.74 -1.68 -1.58 -1.57 0.39 0.42 0.44 0.45 0.56 0.58 1.22 1.24
Z: -2.08 -2.08 -1.77 -1.77 -1.67 -1.67 -1.43 -1.43 0.35 0.35 0.48 0.48 0.53 0.53 1.27 1.27
U: -2.02 -2.02 -1.81 -1.81 -1.67 -1.67 -1.54 -1.54 0.39 0.39 0.46 0.46 0.51 0.51 1.28 1.28
R: -2.08 -2.08 -1.91 -1.91 -1.85 -1.85 -1.64 -1.64 0.45 0.45 0.50 0.50 0.52 0.52 1.11 1.11
T: -1.96 -1.96 -1.73 -1.73 -1.68 -1.68 -1.59 -1.59 0.44 0.44 0.46 0.46 0.52 0.52 1.23 1.23
0.5 of the way from Γ to X: -2.04 -1.93 -1.80 -1.75 -1.61 -1.59 -1.56 -1.56 0.37 0.38 0.45 0.46 0.53 0.54 1.31 1.33
0.5 of the way from X to S: -2.12 -2.06 -1.90 -1.83 -1.81 -1.79 -1.72 -1.53 0.45 0.45 0.47 0.49 0.49 0.51 1.19 1.19
0.5 of the way from S to Y: -2.21 -2.10 -2.00 -1.94 -1.72 -1.71 -1.63 -1.59 0.41 0.44 0.48 0.48 0.53 0.55 1.15 1.17
0.5 of the way from Y to Γ: -2.06 -1.92 -1.87 -1.77 -1.71 -1.59 -1.50 -1.50 0.38 0.41 0.42 0.45 0.55 0.57 1.31 1.31
0.5 of the way from Γ to Z: -2.10 -1.92 -1.85 -1.70 -1.63 -1.58 -1.44 -1.43 0.35 0.36 0.45 0.47 0.54 0.54 1.28 1.29
0.5 of the way from Z to U: -2.06 -2.06 -1.78 -1.78 -1.59 -1.59 -1.54 -1.54 0.38 0.38 0.47 0.47 0.52 0.52 1.31 1.31
0.5 of the way from U to R: -2.03 -2.03 -1.87 -1.87 -1.76 -1.76 -1.58 -1.58 0.43 0.43 0.48 0.48 0.51 0.51 1.20 1.20
0.5 of the way from R to T: -2.11 -2.11 -1.77 -1.77 -1.72 -1.72 -1.66 -1.66 0.46 0.46 0.47 0.47 0.52 0.52 1.17 1.17
0.5 of the way from T to Z: -2.03 -2.03 -1.72 -1.72 -1.66 -1.66 -1.51 -1.51 0.40 0.40 0.47 0.47 0.53 0.53 1.30 1.30
0.5 of the way from X to U: -1.98 -1.94 -1.86 -1.76 -1.70 -1.68 -1.63 -1.51 0.39 0.40 0.46 0.47 0.50 0.52 1.29 1.29
0.5 of the way from Y to T: -2.01 -1.95 -1.80 -1.74 -1.70 -1.69 -1.58 -1.58 0.41 0.43 0.45 0.47 0.53 0.56 1.22 1.23
0.5 of the way from S to R: -2.11 -2.09 -1.96 -1.88 -1.86 -1.84 -1.68 -1.62 0.46 0.47 0.49 0.49 0.51 0.52 1.10 1.11
The density of states per eV and atom, smeared by 0.1 eV, against the energy in eV from the valence top. An orbital's share counts only what lies in the atoms' spheres. Energies with no states are left out. Columns: total, Cl p, V d, Mn d, Fe d, up, down.
-6.4: 0.23 0.02 0.00 0.00 0.15 0.23 0.00
-6.2: 0.94 0.09 0.00 0.00 0.61 0.94 0.00
-6.0: 0.92 0.06 0.00 0.00 0.65 0.92 0.00
-5.8: 0.30 0.04 0.00 0.00 0.15 0.30 0.00
-5.6: 0.30 0.07 0.00 0.00 0.02 0.27 0.02
-5.4: 0.23 0.06 0.00 0.00 0.00 0.06 0.17
-5.2: 0.27 0.08 0.00 0.00 0.00 0.02 0.25
-5.0: 0.45 0.13 0.01 0.01 0.02 0.27 0.18
-4.8: 1.21 0.34 0.02 0.03 0.06 0.83 0.38
-4.6: 1.32 0.39 0.02 0.03 0.05 0.64 0.68
-4.4: 1.10 0.33 0.02 0.02 0.04 0.42 0.68
-4.2: 1.07 0.32 0.03 0.05 0.05 0.51 0.56
-4.0: 1.15 0.34 0.05 0.09 0.06 0.63 0.52
-3.8: 1.34 0.40 0.05 0.09 0.09 0.68 0.66
-3.6: 1.25 0.40 0.05 0.06 0.07 0.59 0.67
-3.4: 1.11 0.36 0.04 0.05 0.04 0.54 0.57
-3.2: 1.10 0.38 0.03 0.05 0.03 0.58 0.52
-3.0: 1.15 0.41 0.02 0.05 0.03 0.64 0.51
-2.8: 1.42 0.52 0.02 0.07 0.03 0.69 0.72
-2.6: 1.47 0.54 0.02 0.09 0.02 0.58 0.89
-2.4: 1.20 0.43 0.01 0.13 0.02 0.53 0.68
-2.2: 1.07 0.37 0.01 0.14 0.03 0.53 0.55
-2.0: 1.08 0.38 0.01 0.15 0.03 0.66 0.42
-1.8: 1.22 0.46 0.01 0.12 0.04 0.68 0.54
-1.6: 1.37 0.50 0.01 0.18 0.06 0.77 0.59
-1.4: 0.88 0.28 0.01 0.17 0.07 0.76 0.12
-1.2: 0.27 0.09 0.00 0.06 0.02 0.27 0.00
-1.0: 0.01 0.00 0.00 0.00 0.00 0.01 0.00
-0.8: 0.17 0.03 0.03 0.07 0.00 0.17 0.00
-0.6: 0.54 0.08 0.17 0.17 0.01 0.54 0.00
-0.4: 0.22 0.03 0.08 0.05 0.00 0.22 0.00
-0.2: 0.38 0.05 0.18 0.06 0.00 0.38 0.00
0.0: 0.47 0.08 0.17 0.11 0.00 0.47 0.00
0.2: 0.09 0.01 0.01 0.01 0.05 0.03 0.06
0.4: 0.79 0.04 0.00 0.00 0.62 0.00 0.79
0.6: 0.50 0.03 0.00 0.00 0.39 0.00 0.50
0.8: 0.12 0.01 0.07 0.00 0.01 0.10 0.01
1.0: 0.35 0.03 0.22 0.00 0.02 0.31 0.04
1.2: 0.40 0.05 0.03 0.00 0.24 0.04 0.36
1.4: 0.47 0.06 0.01 0.00 0.31 0.00 0.47
1.6: 0.04 0.01 0.00 0.00 0.03 0.00 0.04
1.8: 0.01 0.00 0.00 0.00 0.00 0.00 0.01
2.0: 0.18 0.01 0.13 0.00 0.00 0.00 0.18
2.2: 0.28 0.02 0.20 0.00 0.00 0.02 0.26
2.4: 0.25 0.03 0.16 0.00 0.00 0.24 0.01
2.6: 0.18 0.03 0.12 0.00 0.00 0.18 0.00
2.8: 0.05 0.00 0.03 0.01 0.00 0.02 0.04
3.0: 0.54 0.02 0.29 0.07 0.00 0.07 0.46
3.2: 0.74 0.05 0.46 0.05 0.00 0.35 0.39
3.4: 0.54 0.02 0.19 0.21 0.00 0.04 0.50
3.6: 1.02 0.05 0.32 0.44 0.00 0.00 1.02
3.8: 0.57 0.03 0.21 0.22 0.00 0.00 0.57
4.0: 0.22 0.01 0.07 0.09 0.00 0.00 0.22
4.2: 0.31 0.01 0.01 0.24 0.00 0.00 0.31
4.4: 0.50 0.03 0.01 0.38 0.00 0.00 0.50
4.6: 0.08 0.00 0.00 0.06 0.00 0.01 0.07
5.0: 0.02 0.00 0.00 0.00 0.00 0.02 0.00
5.2: 0.03 0.00 0.00 0.00 0.00 0.03 0.00
5.4: 0.07 0.01 0.00 0.00 0.00 0.07 0.00
5.6: 0.10 0.01 0.00 0.00 0.00 0.10 0.01
5.8: 0.14 0.02 0.00 0.00 0.00 0.13 0.00
6.0: 0.20 0.02 0.00 0.00 0.00 0.18 0.02
6.2: 0.22 0.03 0.00 0.00 0.00 0.20 0.02
6.4: 0.22 0.03 0.00 0.00 0.00 0.17 0.04
6.6: 0.15 0.01 0.00 0.00 0.00 0.07 0.09
6.8: 0.14 0.01 0.00 0.00 0.00 0.07 0.07
7.0: 0.20 0.01 0.00 0.00 0.00 0.08 0.12
7.2: 0.31 0.02 0.00 0.00 0.00 0.10 0.21
7.4: 0.49 0.03 0.00 0.00 0.00 0.29 0.21
7.6: 0.59 0.04 0.00 0.00 0.00 0.30 0.29
7.8: 0.60 0.03 0.00 0.00 0.00 0.37 0.23
8.0: 0.61 0.03 0.00 0.00 0.00 0.27 0.34
8.2: 0.65 0.03 0.00 0.00 0.00 0.33 0.32

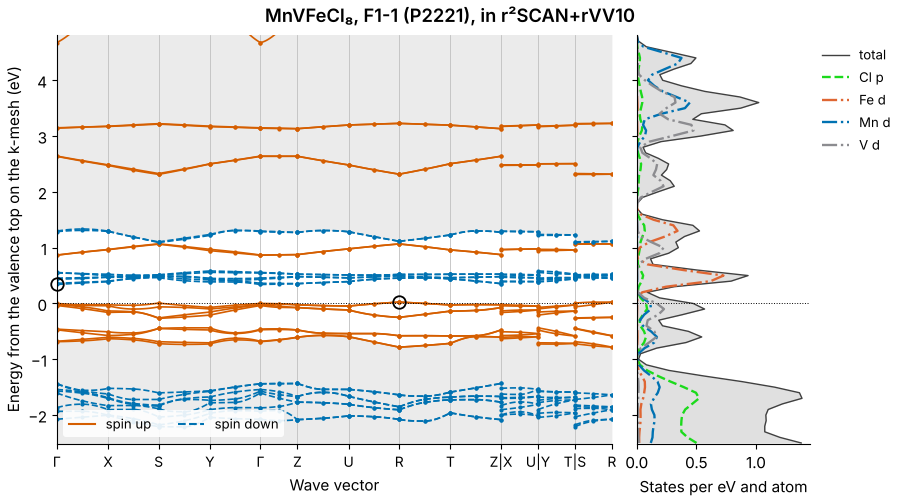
Bands and density of states of F1-1, in its cell of 22 atoms. The gap is 0.32 eV and indirect. The valence top lies at R with most weight on V d, and the conduction bottom at Γ with most on Fe d. Dots are calculated levels and lines join them in order of energy; only 16 bands round the valence top were kept for each spin, and any others lie in the grey areas. Rings mark the band edges.

F1-205, an ordering of polymorph F1, has 44 atoms in the cell that was calculated.
The relaxation didn't finish. Its last structure:
P1; a 10.064, b 10.065, c 12.148, α 65.6, β 65.7, γ 89.9
Mn 0.137 0.366 0.002
Mn 0.872 0.634 0.499
Mn 0.112 0.889 0.501
Mn 0.368 0.128 0.500
V 0.249 0.748 0.751
V 0.249 0.755 0.247
V 0.878 0.120 0.000
V 0.751 0.249 0.252
Fe 0.747 0.254 0.751
Fe 0.631 0.864 0.997
Fe 0.609 0.387 0.502
Fe 0.391 0.618 0.999
Cl 0.252 0.514 0.756
Cl 0.254 0.982 0.745
Cl 0.020 0.749 0.749
Cl 0.482 0.746 0.760
Cl 0.112 0.128 0.989
Cl 0.371 0.871 0.506
Cl 0.869 0.864 0.513
Cl 0.134 0.625 0.996
Cl 0.858 0.879 0.012
Cl 0.261 0.524 0.237
Cl 0.140 0.136 0.486
Cl 0.017 0.747 0.249
Cl 0.249 0.983 0.251
Cl 0.379 0.870 0.001
Cl 0.130 0.629 0.490
Cl 0.491 0.757 0.236
Cl 0.742 0.010 0.761
Cl 0.746 0.483 0.752
Cl 0.514 0.254 0.740
Cl 0.980 0.246 0.762
Cl 0.630 0.638 0.985
Cl 0.862 0.370 0.508
Cl 0.380 0.370 0.513
Cl 0.632 0.122 0.999
Cl 0.371 0.379 0.016
Cl 0.750 0.020 0.238
Cl 0.630 0.619 0.485
Cl 0.518 0.250 0.255
Cl 0.749 0.479 0.261
Cl 0.874 0.363 0.005
Cl 0.625 0.134 0.497
Cl 0.984 0.246 0.247
Mn has 6 Cl at 2.37–2.68 Å; V has 6 Cl at 2.30–2.48 Å; Fe has 6 Cl at 2.26–2.60 Å.
By those neighbours, the Mn polyhedra share edges with one another and form isolated groups; the V polyhedra share edges with one another and form isolated groups; the Fe polyhedra share edges with one another and form isolated groups. All the bonds between cations and anions together form sheets.
Volume 22.73 Å³/atom. Energy +10.3 meV/atom above DFT's lowest, where the learned potential had +11.6 above its own lowest of these.
On the final k-mesh, 3×3×3, the largest force is 0.145 eV/Å.
It is a metal, with 0.350 states per eV and atom at the Fermi level (0.215 up and 0.135 down), whose weight in the atoms' spheres is 39% Fe d, 25% Mn d, 19% V d and 17% Cl p.
The net moment's size is 46.15 μB for the 44 atoms, with V 1.65 to 1.72, Mn 4.22 to 4.32, Cl -0.02 to 0.15 and Fe 3.83 to 3.96 in the atoms' spheres.
The relaxation and the bands in r²SCAN+rVV10 took 18213 s on 60 CPU cores (AMD EPYC), not counting earlier runs of it.

F1-5, an ordering of polymorph F1, has 44 atoms in the cell that was calculated.
Relaxed:
P1; a 10.054, b 10.072, c 12.166, α 114.0, β 114.3, γ 90.5
Mn 0.867 0.367 0.999
Mn 0.386 0.890 0.499
Mn 0.368 0.866 0.998
Mn 0.135 0.133 0.498
V 0.003 0.750 0.247
V 0.500 0.750 0.749
V 0.497 0.248 0.251
V 0.000 0.250 0.749
Fe 0.635 0.633 0.500
Fe 0.112 0.112 0.999
Fe 0.882 0.384 0.500
Fe 0.613 0.612 0.999
Cl 0.994 0.517 0.245
Cl 0.000 0.984 0.253
Cl 0.234 0.750 0.248
Cl 0.758 0.744 0.236
Cl 0.893 0.129 0.013
Cl 0.123 0.872 0.491
Cl 0.626 0.852 0.485
Cl 0.867 0.626 0.002
Cl 0.115 0.879 0.985
Cl 0.507 0.519 0.761
Cl 0.379 0.136 0.514
Cl 0.733 0.737 0.738
Cl 0.507 0.980 0.749
Cl 0.624 0.862 0.994
Cl 0.388 0.627 0.504
Cl 0.269 0.747 0.750
Cl 0.496 0.016 0.248
Cl 0.505 0.489 0.262
Cl 0.737 0.258 0.259
Cl 0.256 0.246 0.239
Cl 0.393 0.628 0.013
Cl 0.627 0.377 0.497
Cl 0.101 0.372 0.483
Cl 0.369 0.129 0.007
Cl 0.615 0.378 0.985
Cl 0.008 0.019 0.760
Cl 0.875 0.624 0.515
Cl 0.229 0.250 0.744
Cl 0.993 0.481 0.740
Cl 0.123 0.363 0.994
Cl 0.877 0.135 0.503
Cl 0.769 0.246 0.751
Mn has 6 Cl at 2.38–2.68 Å; V has 6 Cl at 2.31–2.44 Å; Fe has 6 Cl at 2.28–2.56 Å.
By those neighbours, the Mn polyhedra share edges with one another and form isolated groups; no two V share an anion; the Fe polyhedra share edges with one another and form isolated groups. All the bonds between cations and anions together form sheets.
Volume 22.78 Å³/atom. Energy +5.3 meV/atom above DFT's lowest, where the learned potential had +4.1 above its own lowest of these.
On the final k-mesh, 4×4×4, the largest force is 0.028 eV/Å.
It is a metal, with 0.351 states per eV and atom at the Fermi level (0.161 up and 0.190 down), whose weight in the atoms' spheres is 53% Fe d, 17% Mn d, 16% V d and 14% Cl p.
The net moment's size is 47.16 μB for the 44 atoms, with Cl -0.01 to 0.15, V 1.68 to 1.73, Mn 4.27 to 4.38 and Fe 3.90 to 3.98 in the atoms' spheres.
The relaxation and the bands in r²SCAN+rVV10 took 27557 s on 16 CPU cores (AMD EPYC), not counting earlier runs of it.

F1-53, an ordering of polymorph F1, has 44 atoms in the cell that was calculated.
The relaxation didn't finish. Its last structure:
P1; a 10.042, b 10.102, c 12.149, α 65.5, β 65.7, γ 89.6
Mn 0.114 0.888 0.501
Mn 0.635 0.859 0.000
Mn 0.360 0.138 0.497
Mn 0.387 0.615 0.001
V 0.244 0.756 0.753
V 0.255 0.749 0.252
V 0.124 0.377 0.999
V 0.757 0.246 0.747
Fe 0.871 0.630 0.499
Fe 0.882 0.111 0.003
Fe 0.741 0.252 0.253
Fe 0.619 0.384 0.495
Cl 0.232 0.510 0.764
Cl 0.254 0.985 0.750
Cl 0.016 0.756 0.749
Cl 0.474 0.737 0.758
Cl 0.119 0.143 0.987
Cl 0.365 0.873 0.509
Cl 0.864 0.851 0.515
Cl 0.125 0.620 0.000
Cl 0.876 0.881 0.014
Cl 0.259 0.520 0.244
Cl 0.130 0.134 0.483
Cl 0.011 0.738 0.261
Cl 0.241 0.977 0.255
Cl 0.376 0.871 0.006
Cl 0.120 0.625 0.498
Cl 0.487 0.753 0.249
Cl 0.756 0.015 0.751
Cl 0.760 0.486 0.738
Cl 0.527 0.257 0.738
Cl 0.986 0.244 0.761
Cl 0.633 0.630 0.982
Cl 0.873 0.376 0.501
Cl 0.383 0.373 0.516
Cl 0.643 0.131 0.992
Cl 0.344 0.364 0.014
Cl 0.754 0.020 0.238
Cl 0.646 0.622 0.486
Cl 0.514 0.254 0.249
Cl 0.747 0.486 0.259
Cl 0.879 0.371 0.001
Cl 0.631 0.136 0.494
Cl 0.987 0.256 0.238
Mn has 6 Cl at 2.38–2.71 Å; V has 6 Cl at 2.29–2.46 Å; Fe has 6 Cl at 2.27–2.62 Å.
By those neighbours, the Mn polyhedra share edges with one another and form isolated groups; the V polyhedra share edges with one another and form isolated groups; the Fe polyhedra share edges with one another and form isolated groups. All the bonds between cations and anions together form sheets.
Volume 22.78 Å³/atom. Energy +8.7 meV/atom above DFT's lowest, where the learned potential had +9.1 above its own lowest of these.
On the final k-mesh, 3×3×3, the largest force is 0.181 eV/Å.
It is a metal, with 0.323 states per eV and atom at the Fermi level (0.166 up and 0.158 down), whose weight in the atoms' spheres is 48% Fe d, 20% Mn d, 16% V d and 15% Cl p.
The net moment's size is 46.73 μB for the 44 atoms, with V 1.68 to 1.73, Fe 3.88 to 3.97, Mn 4.24 to 4.37 and Cl -0.02 to 0.16 in the atoms' spheres.
The relaxation and the bands in r²SCAN+rVV10 took 3947 s on 60 CPU cores (AMD EPYC), not counting earlier runs of it.

F1-SQS, a special quasirandom structure of polymorph F1, has 44 atoms in the cell that was calculated.
Relaxed:
P1; a 9.984, b 10.030, c 12.181, α 114.1, β 113.6, γ 90.5
Mn 0.243 0.997 0.748
Mn 0.109 0.618 0.500
Mn 0.135 0.633 0.998
Mn 0.865 0.860 0.501
V 0.251 0.502 0.250
V 0.629 0.130 0.002
V 0.876 0.875 0.993
V 0.746 0.996 0.250
Fe 0.367 0.371 0.501
Fe 0.755 0.497 0.744
Fe 0.623 0.124 0.507
Fe 0.388 0.387 0.002
Cl 0.489 0.004 0.766
Cl 0.013 0.002 0.749
Cl 0.245 0.768 0.750
Cl 0.259 0.240 0.765
Cl 0.854 0.112 0.987
Cl 0.121 0.873 0.498
Cl 0.145 0.376 0.512
Cl 0.390 0.137 0.010
Cl 0.114 0.888 0.014
Cl 0.484 0.497 0.239
Cl 0.861 0.613 0.484
Cl 0.264 0.270 0.263
Cl 0.019 0.493 0.250
Cl 0.139 0.376 0.006
Cl 0.374 0.615 0.494
Cl 0.250 0.731 0.244
Cl 0.990 0.504 0.751
Cl 0.508 0.496 0.735
Cl 0.745 0.257 0.741
Cl 0.753 0.751 0.763
Cl 0.375 0.605 0.983
Cl 0.622 0.373 0.501
Cl 0.623 0.897 0.511
Cl 0.869 0.631 0.992
Cl 0.627 0.372 0.012
Cl 0.974 0.996 0.234
Cl 0.378 0.130 0.489
Cl 0.747 0.768 0.251
Cl 0.517 0.009 0.261
Cl 0.631 0.882 0.002
Cl 0.862 0.125 0.491
Cl 0.742 0.230 0.237
Mn has 6 Cl at 2.30–2.71 Å; V has 6 Cl at 2.28–2.50 Å; Fe has 6 Cl at 2.28–2.55 Å.
By those neighbours, the Mn polyhedra share edges with one another and form isolated groups; the V polyhedra share edges with one another and form isolated groups; the Fe polyhedra share edges with one another and form isolated groups. All the bonds between cations and anions together form sheets.
Volume 22.70 Å³/atom. Energy +14.8 meV/atom above DFT's lowest, where the learned potential had +17.7 above its own lowest of these.
On the final k-mesh, 4×4×4, the largest force is 0.039 eV/Å.
The gap is 0.06 eV, and the smallest direct one 0.09 eV.
The valence top lies at k = (0.000, 0.500, 0.500) in the calculated cell's axes in the down spin, and is 94% Fe d and 6% Cl p. Its inverse masses along x, y and z are 0.04, 0.10 and 0.03 per electron mass.
The conduction bottom lies at k = (0.500, 0.000, 0.000) in the calculated cell's axes in the up spin, and is 47% Mn d, 26% V d and 26% Cl p. Its inverse masses along x, y and z are 0.41, 0.09 and 0.01 per electron mass.
The net moment's size is 46.28 μB for the 44 atoms, with Cl -0.02 to 0.16, V 1.73 to 1.78, Mn 3.85 to 4.38 and Fe 3.84 to 3.95 in the atoms' spheres.
The relaxation and the bands in r²SCAN+rVV10 took 26810 s on 60 CPU cores (Intel(R) Xeon(R) Processor), not counting earlier runs of it.

F2-1, one ordering of polymorph F2, has 22 atoms in the cell that was calculated.
Its relaxation, from the learned potential's structure, with the volume in Å³/atom, the pressure in GPa, the largest force in eV/Å and the energy in meV/atom above the last step's:
22.907 +0.45 0.195 +0.87
23.367 +0.15 0.191 +1.32
22.969 -0.01 0.120 +0.25
22.945 +0.14 0.023 0.00
Relaxed:
P-1; a 6.169, b 7.125, c 12.182, α 90.3, β 99.9, γ 106.5
Mn 2i 0.247 0.429 0.069
V 2i 0.245 0.692 0.806
Fe 2i 0.744 0.052 0.437
Cl 2i 0.973 0.357 0.373
Cl 2i 0.526 0.007 0.256
Cl 2i 0.486 0.517 0.754
Cl 2i 0.512 0.230 0.507
Cl 2i 0.979 0.136 0.125
Cl 2i 0.008 0.122 0.611
Cl 2i 0.484 0.743 0.992
Cl 2i 0.008 0.388 0.870
Mn has 6 Cl at 2.43–2.59 Å; V has 6 Cl at 2.33–2.46 Å; Fe has 6 Cl at 2.35–2.44 Å.
By those neighbours, the Mn polyhedra share edges with one another and form chains; no two V share an anion; the Fe polyhedra share edges with one another and form chains. All the bonds between cations and anions together form sheets.

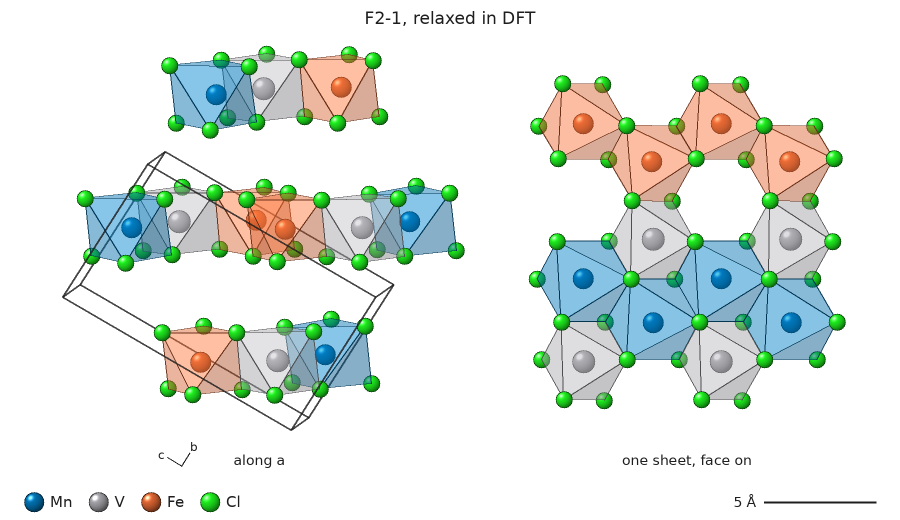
F2-1, relaxed in DFT, seen along a (left) and as one sheet, face on (right), with its conventional cell outlined. Polyhedra are drawn round Mn, V and Fe.

Volume 22.95 Å³/atom. Energy +0.4 meV/atom above DFT's lowest, where the learned potential had +0.1 above its own lowest of these.
On the final k-mesh, 4×4×2, the largest force is 0.028 eV/Å.
The gap is 0.25 eV, and the smallest direct one 0.80 eV.
The valence top lies at k = (0.250, 0.500, 0.500) in the calculated cell's axes in the up spin, and is 65% V d, 18% Cl p and 16% Mn d. Its inverse masses along x, y and z are 0.18, 0.26 and 0.03 per electron mass.
The conduction bottom lies at U_2 in the down spin, and is 94% Fe d and 5% Cl p. Its inverse masses along x, y and z are 0.36, 0.07 and 0.04 per electron mass.
The net moment's size is 24.00 μB for the 22 atoms, with Cl 0.01 to 0.17, V 1.75, Mn 4.36 and Fe 3.99 in the atoms' spheres.
The relaxation and the bands in r²SCAN+rVV10 took 4184 s on 60 CPU cores (Intel(R) Xeon(R) Processor).
The bands nearest the valence top, in eV from it, for the up spin:
Γ: -0.57 -0.55 -0.52 -0.50 -0.24 -0.20 -0.12 -0.11 0.81 0.84 2.34 2.40 3.19 3.19 4.92 5.46
X: -0.56 -0.53 -0.50 -0.49 -0.24 -0.21 -0.14 -0.13 0.81 0.83 2.35 2.38 3.18 3.19 5.24 5.77
Y: -0.61 -0.57 -0.45 -0.40 -0.31 -0.22 -0.04 -0.03 0.79 0.81 2.37 2.40 3.10 3.12 5.80 6.15
Z: -0.56 -0.55 -0.49 -0.47 -0.18 -0.17 -0.10 -0.09 0.86 0.90 2.32 2.41 3.22 3.25 5.44 5.46
R_2: -0.65 -0.59 -0.47 -0.46 -0.35 -0.31 -0.03 -0.02 0.85 0.87 2.33 2.43 3.04 3.06 5.96 6.01
T_2: -0.66 -0.59 -0.50 -0.48 -0.34 -0.32 -0.03 -0.02 0.84 0.87 2.37 2.38 3.05 3.05 5.97 6.02
U_2: -0.55 -0.54 -0.49 -0.48 -0.19 -0.19 -0.11 -0.10 0.88 0.88 2.36 2.36 3.22 3.24 5.64 5.69
V_2: -0.61 -0.58 -0.43 -0.40 -0.30 -0.23 -0.03 -0.01 0.79 0.81 2.33 2.45 3.09 3.13 5.80 6.14
0.5 of the way from Γ to X: -0.57 -0.54 -0.51 -0.49 -0.24 -0.21 -0.13 -0.12 0.81 0.83 2.35 2.39 3.19 3.19 5.05 5.56
0.5 of the way from Y to Γ: -0.59 -0.56 -0.49 -0.45 -0.28 -0.21 -0.07 -0.07 0.80 0.82 2.36 2.40 3.14 3.15 5.30 5.73
0.5 of the way from Γ to Z: -0.58 -0.55 -0.52 -0.49 -0.21 -0.19 -0.09 -0.09 0.83 0.87 2.31 2.43 3.20 3.22 5.29 5.55
0.5 of the way from R_2 to Γ: -0.60 -0.57 -0.53 -0.50 -0.28 -0.26 -0.06 -0.05 0.83 0.84 2.36 2.39 3.11 3.12 5.51 5.75
0.5 of the way from Γ to T_2: -0.61 -0.57 -0.53 -0.50 -0.28 -0.26 -0.05 -0.05 0.82 0.84 2.33 2.43 3.11 3.12 5.47 5.72
0.5 of the way from U_2 to Γ: -0.59 -0.55 -0.51 -0.49 -0.21 -0.20 -0.10 -0.10 0.84 0.86 2.32 2.41 3.20 3.22 5.35 5.62
0.5 of the way from Γ to V_2: -0.58 -0.55 -0.48 -0.44 -0.27 -0.22 -0.08 -0.07 0.80 0.82 2.34 2.43 3.13 3.15 5.38 5.80
The bands nearest the valence top, in eV from it, for the down spin:
Γ: -1.94 -1.84 -1.82 -1.73 -1.67 -1.62 -1.60 -1.48 0.28 0.35 0.47 0.49 0.56 0.56 1.40 1.41
X: -1.99 -1.90 -1.84 -1.83 -1.78 -1.69 -1.57 -1.51 0.28 0.35 0.48 0.49 0.57 0.57 1.40 1.40
Y: -2.12 -2.03 -1.97 -1.96 -1.88 -1.82 -1.72 -1.63 0.29 0.36 0.50 0.51 0.59 0.59 1.28 1.39
Z: -2.14 -2.13 -1.97 -1.89 -1.73 -1.72 -1.58 -1.51 0.26 0.29 0.46 0.51 0.63 0.65 1.38 1.46
R_2: -2.18 -2.11 -2.00 -1.96 -1.86 -1.83 -1.82 -1.68 0.26 0.27 0.47 0.54 0.64 0.64 1.23 1.31
T_2: -2.19 -2.12 -2.02 -1.87 -1.83 -1.82 -1.80 -1.67 0.26 0.27 0.48 0.54 0.65 0.65 1.23 1.31
U_2: -2.21 -2.12 -1.92 -1.89 -1.74 -1.70 -1.60 -1.48 0.25 0.29 0.46 0.51 0.63 0.65 1.38 1.46
V_2: -2.08 -1.92 -1.91 -1.78 -1.75 -1.73 -1.72 -1.65 0.29 0.36 0.50 0.51 0.58 0.59 1.29 1.38
0.5 of the way from Γ to X: -1.94 -1.84 -1.83 -1.77 -1.72 -1.68 -1.58 -1.49 0.28 0.35 0.47 0.49 0.56 0.57 1.40 1.40
0.5 of the way from Y to Γ: -1.98 -1.89 -1.87 -1.82 -1.78 -1.73 -1.69 -1.58 0.29 0.36 0.49 0.50 0.57 0.59 1.34 1.40
0.5 of the way from Γ to Z: -2.08 -2.05 -1.92 -1.83 -1.75 -1.68 -1.59 -1.50 0.31 0.37 0.41 0.52 0.57 0.62 1.39 1.43
0.5 of the way from R_2 to Γ: -2.12 -2.00 -1.91 -1.86 -1.83 -1.80 -1.68 -1.62 0.31 0.36 0.42 0.53 0.57 0.62 1.32 1.36
0.5 of the way from Γ to T_2: -2.17 -2.01 -1.93 -1.91 -1.80 -1.75 -1.70 -1.56 0.30 0.36 0.42 0.53 0.58 0.62 1.32 1.36
0.5 of the way from U_2 to Γ: -2.08 -2.00 -1.96 -1.83 -1.76 -1.71 -1.60 -1.49 0.30 0.37 0.41 0.52 0.57 0.62 1.39 1.43
0.5 of the way from Γ to V_2: -2.00 -2.00 -1.86 -1.85 -1.82 -1.74 -1.62 -1.58 0.29 0.36 0.48 0.50 0.57 0.59 1.35 1.40
The density of states per eV and atom, smeared by 0.1 eV, against the energy in eV from the valence top. An orbital's share counts only what lies in the atoms' spheres. Energies with no states are left out. Columns: total, Cl p, V d, Mn d, Fe d, up, down.
-6.6: 0.04 0.00 0.00 0.00 0.03 0.04 0.00
-6.4: 0.51 0.05 0.00 0.00 0.33 0.51 0.00
-6.2: 0.65 0.06 0.00 0.00 0.40 0.65 0.00
-6.0: 0.64 0.05 0.00 0.00 0.42 0.64 0.00
-5.8: 0.36 0.02 0.00 0.00 0.27 0.36 0.00
-5.6: 0.22 0.04 0.00 0.00 0.08 0.17 0.05
-5.4: 0.49 0.11 0.01 0.01 0.07 0.33 0.16
-5.2: 0.50 0.13 0.01 0.01 0.04 0.33 0.17
-5.0: 0.75 0.21 0.01 0.02 0.04 0.44 0.31
-4.8: 1.00 0.29 0.01 0.03 0.03 0.55 0.46
-4.6: 1.26 0.37 0.02 0.05 0.04 0.59 0.66
-4.4: 1.29 0.38 0.03 0.07 0.05 0.60 0.69
-4.2: 1.17 0.35 0.03 0.08 0.05 0.61 0.57
-4.0: 1.16 0.35 0.04 0.06 0.06 0.61 0.54
-3.8: 1.20 0.37 0.05 0.05 0.07 0.56 0.64
-3.6: 1.17 0.38 0.06 0.05 0.05 0.53 0.64
-3.4: 1.12 0.38 0.05 0.04 0.04 0.52 0.60
-3.2: 1.12 0.39 0.03 0.05 0.04 0.56 0.57
-3.0: 1.25 0.44 0.02 0.07 0.03 0.60 0.65
-2.8: 1.24 0.46 0.02 0.06 0.03 0.53 0.71
-2.6: 1.22 0.45 0.02 0.07 0.03 0.59 0.62
-2.4: 1.19 0.44 0.02 0.09 0.02 0.59 0.60
-2.2: 1.43 0.50 0.02 0.19 0.03 0.83 0.60
-2.0: 1.29 0.43 0.01 0.24 0.02 0.75 0.53
-1.8: 1.32 0.47 0.01 0.21 0.02 0.63 0.70
-1.6: 0.97 0.35 0.01 0.13 0.05 0.60 0.37
-1.4: 0.70 0.24 0.01 0.07 0.09 0.64 0.06
-1.2: 0.18 0.06 0.00 0.01 0.03 0.18 0.00
-0.8: 0.04 0.01 0.01 0.01 0.00 0.04 0.00
-0.6: 0.52 0.09 0.12 0.18 0.00 0.52 0.00
-0.4: 0.47 0.08 0.13 0.14 0.00 0.47 0.00
-0.2: 0.45 0.06 0.20 0.08 0.00 0.45 0.00
0.0: 0.32 0.04 0.16 0.04 0.00 0.32 0.00
0.2: 0.22 0.01 0.01 0.00 0.16 0.02 0.20
0.4: 0.54 0.03 0.00 0.00 0.43 0.00 0.54
0.6: 0.58 0.03 0.02 0.00 0.43 0.02 0.55
0.8: 0.39 0.03 0.23 0.00 0.05 0.33 0.07
1.0: 0.11 0.01 0.07 0.00 0.00 0.10 0.00
1.2: 0.13 0.02 0.00 0.00 0.08 0.00 0.13
1.4: 0.54 0.08 0.00 0.00 0.35 0.00 0.54
1.6: 0.23 0.04 0.00 0.00 0.15 0.00 0.23
1.8: 0.03 0.00 0.02 0.00 0.00 0.00 0.03
2.0: 0.32 0.01 0.22 0.01 0.00 0.00 0.32
2.2: 0.20 0.02 0.13 0.00 0.00 0.09 0.11
2.4: 0.33 0.04 0.21 0.00 0.00 0.33 0.00
2.6: 0.06 0.01 0.03 0.01 0.00 0.04 0.03
2.8: 0.19 0.01 0.06 0.07 0.00 0.00 0.19
3.0: 0.59 0.03 0.27 0.15 0.00 0.15 0.45
3.2: 0.81 0.05 0.44 0.14 0.00 0.28 0.53
3.4: 0.65 0.03 0.29 0.19 0.00 0.02 0.63
3.6: 0.75 0.04 0.26 0.30 0.00 0.00 0.75
3.8: 0.52 0.03 0.19 0.20 0.00 0.00 0.52
4.0: 0.21 0.01 0.04 0.12 0.00 0.00 0.21
4.2: 0.53 0.03 0.02 0.39 0.00 0.00 0.53
4.4: 0.25 0.01 0.01 0.18 0.00 0.00 0.25
4.6: 0.01 0.00 0.00 0.01 0.00 0.00 0.01
5.2: 0.02 0.00 0.00 0.00 0.00 0.02 0.00
5.4: 0.06 0.01 0.00 0.00 0.00 0.06 0.00
5.6: 0.11 0.01 0.00 0.00 0.00 0.11 0.00
5.8: 0.17 0.02 0.00 0.00 0.00 0.16 0.01
6.0: 0.17 0.02 0.00 0.00 0.00 0.17 0.00
6.2: 0.23 0.03 0.00 0.00 0.00 0.20 0.02
6.4: 0.21 0.03 0.00 0.00 0.00 0.17 0.04
6.6: 0.10 0.01 0.00 0.00 0.00 0.03 0.07
6.8: 0.19 0.01 0.00 0.00 0.00 0.07 0.11
7.0: 0.28 0.02 0.00 0.00 0.00 0.12 0.16
7.2: 0.43 0.02 0.00 0.00 0.00 0.23 0.20
7.4: 0.43 0.03 0.00 0.00 0.00 0.20 0.23
7.6: 0.58 0.04 0.00 0.00 0.00 0.28 0.30
7.8: 0.66 0.04 0.00 0.00 0.00 0.35 0.30
8.0: 0.62 0.03 0.00 0.00 0.00 0.34 0.28
8.2: 0.67 0.03 0.00 0.00 0.00 0.37 0.30

F2-13, an ordering of polymorph F2, has 44 atoms in the cell that was calculated.
Its relaxation, from the learned potential's structure, with the volume in Å³/atom, the pressure in GPa, the largest force in eV/Å and the energy in meV/atom above the last step's:
22.877 +0.45 0.182 +1.50
23.337 +0.14 0.174 +1.83
22.859 +0.04 0.239 +0.97
23.037 -0.04 0.117 +0.51
23.111 +0.06 0.102 +0.28
23.046 +0.07 0.053 +0.09
22.973 +0.08 0.063 +0.01
22.979 +0.08 0.033 0.00
Relaxed:
P1; a 7.980, b 10.655, c 12.720, α 106.3, β 97.3, γ 98.3
Mn 0.305 0.875 0.930
Mn 0.195 0.626 0.070
Mn 0.801 0.376 0.931
Mn 0.699 0.123 0.068
V 0.065 0.374 0.194
V 0.433 0.126 0.806
V 0.316 0.376 0.437
V 0.818 0.875 0.442
Fe 0.178 0.131 0.564
Fe 0.570 0.874 0.196
Fe 0.929 0.627 0.805
Fe 0.688 0.619 0.557
Cl 0.475 0.120 0.627
Cl 0.137 0.131 0.744
Cl 0.020 0.378 0.372
Cl 0.124 0.608 0.247
Cl 0.113 0.887 0.491
Cl 0.361 0.369 0.259
Cl 0.491 0.359 0.873
Cl 0.375 0.892 0.753
Cl 0.758 0.634 0.387
Cl 0.740 0.863 0.610
Cl 0.118 0.375 0.009
Cl 0.763 0.374 0.129
Cl 0.008 0.141 0.126
Cl 0.385 0.611 0.510
Cl 0.381 0.126 0.991
Cl 0.736 0.125 0.870
Cl 0.982 0.622 0.626
Cl 0.642 0.634 0.744
Cl 0.523 0.880 0.375
Cl 0.620 0.107 0.245
Cl 0.620 0.386 0.495
Cl 0.858 0.867 0.256
Cl 0.997 0.861 0.875
Cl 0.879 0.394 0.754
Cl 0.261 0.139 0.391
Cl 0.242 0.366 0.613
Cl 0.620 0.874 0.007
Cl 0.264 0.876 0.131
Cl 0.503 0.640 0.125
Cl 0.883 0.116 0.506
Cl 0.879 0.626 0.993
Cl 0.236 0.625 0.870
Mn has 6 Cl at 2.44–2.61 Å; V has 6 Cl at 2.33–2.45 Å; Fe has 6 Cl at 2.34–2.48 Å.
By those neighbours, the Mn polyhedra share edges with one another and form chains; the V polyhedra share edges with one another and form isolated groups; the Fe polyhedra share edges with one another and form isolated groups. All the bonds between cations and anions together form sheets.

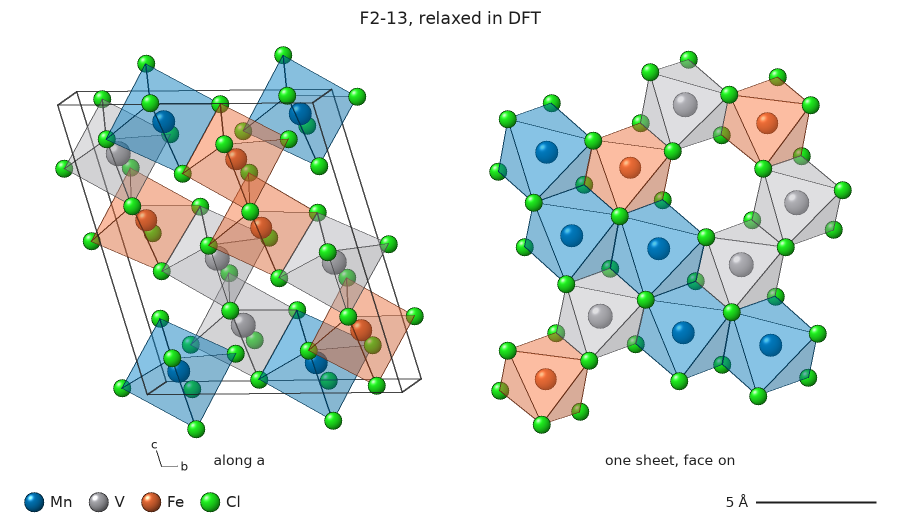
F2-13, relaxed in DFT, seen along a (left) and as one sheet, face on (right), with its conventional cell outlined. Polyhedra are drawn round Mn, V and Fe.

Volume 22.98 Å³/atom. Energy +2.7 meV/atom above DFT's lowest, where the learned potential had +1.4 above its own lowest of these.
On the final k-mesh, 3×3×2, the largest force is 0.032 eV/Å.
The gap is 0.27 eV, and the smallest direct one 0.76 eV.
The valence top lies at k = (0.333, 0.000, 0.500) in the calculated cell's axes in the up spin, and is 60% V d, 20% Mn d and 19% Cl p. Its inverse masses along x, y and z are 0.03, 0.03 and 0.03 per electron mass.
The conduction bottom lies at k = (0.000, 0.000, 0.000) in the calculated cell's axes in the down spin, and is 94% Fe d and 5% Cl p. Its inverse masses along x, y and z are 0.12, 0.03 and 0.06 per electron mass.
The net moment's size is 48.00 μB for the 44 atoms, with Cl -0.01 to 0.17, V 1.73 to 1.76, Mn 4.36 to 4.38 and Fe 3.99 in the atoms' spheres.
The relaxation and the bands in r²SCAN+rVV10 took 17527 s on 60 CPU cores (Intel(R) Xeon(R) Processor).
The density of states per eV and atom, smeared by 0.1 eV, against the energy in eV from the valence top. An orbital's share counts only what lies in the atoms' spheres. Energies with no states are left out. Columns: total, Cl p, V d, Mn d, Fe d, up, down.
-6.6: 0.02 0.00 0.00 0.00 0.01 0.02 0.00
-6.4: 0.36 0.03 0.00 0.00 0.23 0.36 0.00
-6.2: 0.88 0.08 0.00 0.00 0.58 0.88 0.00
-6.0: 0.85 0.06 0.00 0.00 0.60 0.85 0.00
-5.8: 0.21 0.02 0.00 0.00 0.12 0.21 0.00
-5.6: 0.25 0.06 0.00 0.00 0.03 0.23 0.02
-5.4: 0.33 0.09 0.00 0.00 0.02 0.13 0.20
-5.2: 0.45 0.12 0.01 0.01 0.02 0.25 0.20
-5.0: 0.59 0.16 0.01 0.01 0.02 0.36 0.23
-4.8: 0.98 0.28 0.01 0.03 0.03 0.57 0.41
-4.6: 1.37 0.40 0.02 0.04 0.05 0.68 0.69
-4.4: 1.28 0.38 0.03 0.05 0.05 0.55 0.72
-4.2: 1.17 0.34 0.03 0.07 0.05 0.59 0.58
-4.0: 1.14 0.34 0.04 0.07 0.06 0.58 0.55
-3.8: 1.18 0.36 0.05 0.06 0.07 0.56 0.62
-3.6: 1.22 0.39 0.05 0.05 0.07 0.56 0.66
-3.4: 1.11 0.37 0.05 0.04 0.05 0.55 0.55
-3.2: 1.10 0.38 0.03 0.05 0.04 0.58 0.51
-3.0: 1.26 0.45 0.03 0.07 0.03 0.65 0.61
-2.8: 1.35 0.49 0.02 0.07 0.03 0.61 0.74
-2.6: 1.22 0.46 0.02 0.06 0.02 0.54 0.68
-2.4: 1.18 0.44 0.02 0.08 0.02 0.60 0.59
-2.2: 1.34 0.48 0.02 0.15 0.02 0.73 0.62
-2.0: 1.34 0.45 0.01 0.25 0.02 0.77 0.57
-1.8: 1.29 0.46 0.01 0.20 0.02 0.64 0.66
-1.6: 0.96 0.34 0.01 0.14 0.04 0.55 0.41
-1.4: 0.72 0.24 0.01 0.11 0.07 0.64 0.08
-1.2: 0.29 0.10 0.00 0.03 0.05 0.29 0.00
-1.0: 0.03 0.01 0.00 0.00 0.00 0.03 0.00
-0.8: 0.01 0.00 0.00 0.00 0.00 0.01 0.00
-0.6: 0.28 0.04 0.08 0.09 0.00 0.28 0.00
-0.4: 0.66 0.11 0.16 0.22 0.00 0.66 0.00
-0.2: 0.59 0.09 0.25 0.11 0.00 0.59 0.00
0.0: 0.26 0.04 0.13 0.04 0.00 0.26 0.00
0.2: 0.17 0.01 0.01 0.00 0.12 0.02 0.15
0.4: 0.75 0.04 0.00 0.00 0.60 0.00 0.75
0.6: 0.48 0.03 0.03 0.00 0.35 0.04 0.44
0.8: 0.33 0.02 0.22 0.00 0.02 0.31 0.02
1.0: 0.13 0.01 0.08 0.00 0.01 0.11 0.02
1.2: 0.31 0.04 0.00 0.00 0.20 0.00 0.31
1.4: 0.45 0.06 0.01 0.00 0.29 0.00 0.45
1.6: 0.12 0.02 0.00 0.00 0.08 0.00 0.12
1.8: 0.02 0.00 0.01 0.00 0.00 0.00 0.02
2.0: 0.29 0.01 0.19 0.00 0.01 0.00 0.28
2.2: 0.23 0.02 0.16 0.00 0.00 0.08 0.15
2.4: 0.30 0.04 0.19 0.00 0.00 0.30 0.00
2.6: 0.09 0.01 0.06 0.00 0.00 0.07 0.01
2.8: 0.15 0.01 0.08 0.02 0.00 0.01 0.13
3.0: 0.49 0.03 0.26 0.08 0.00 0.19 0.30
3.2: 0.84 0.04 0.43 0.16 0.00 0.24 0.61
3.4: 0.71 0.03 0.30 0.21 0.00 0.01 0.70
3.6: 0.78 0.04 0.27 0.32 0.00 0.00 0.78
3.8: 0.53 0.03 0.18 0.23 0.00 0.00 0.53
4.0: 0.15 0.01 0.05 0.07 0.00 0.00 0.15
4.2: 0.41 0.02 0.01 0.31 0.00 0.00 0.41
4.4: 0.43 0.02 0.01 0.33 0.00 0.00 0.43
4.6: 0.04 0.00 0.00 0.03 0.00 0.00 0.04
5.2: 0.02 0.00 0.00 0.00 0.00 0.02 0.00
5.4: 0.06 0.01 0.00 0.00 0.00 0.06 0.00
5.6: 0.11 0.01 0.00 0.00 0.00 0.11 0.00
5.8: 0.16 0.02 0.00 0.00 0.00 0.15 0.00
6.0: 0.18 0.02 0.00 0.00 0.00 0.17 0.00
6.2: 0.25 0.03 0.00 0.00 0.00 0.23 0.02
6.4: 0.18 0.02 0.00 0.00 0.00 0.14 0.04
6.6: 0.09 0.01 0.00 0.00 0.00 0.02 0.07
6.8: 0.18 0.01 0.00 0.00 0.00 0.08 0.10
7.0: 0.30 0.02 0.00 0.00 0.00 0.15 0.15
7.2: 0.37 0.02 0.00 0.00 0.00 0.16 0.21
7.4: 0.48 0.03 0.00 0.00 0.00 0.21 0.27
7.6: 0.52 0.03 0.00 0.00 0.00 0.23 0.29
7.8: 0.60 0.03 0.00 0.00 0.00 0.35 0.25
8.0: 0.60 0.03 0.00 0.00 0.00 0.35 0.25
8.2: 0.67 0.04 0.00 0.00 0.00 0.37 0.31
8.4: 0.71 0.04 0.00 0.01 0.00 0.33 0.38

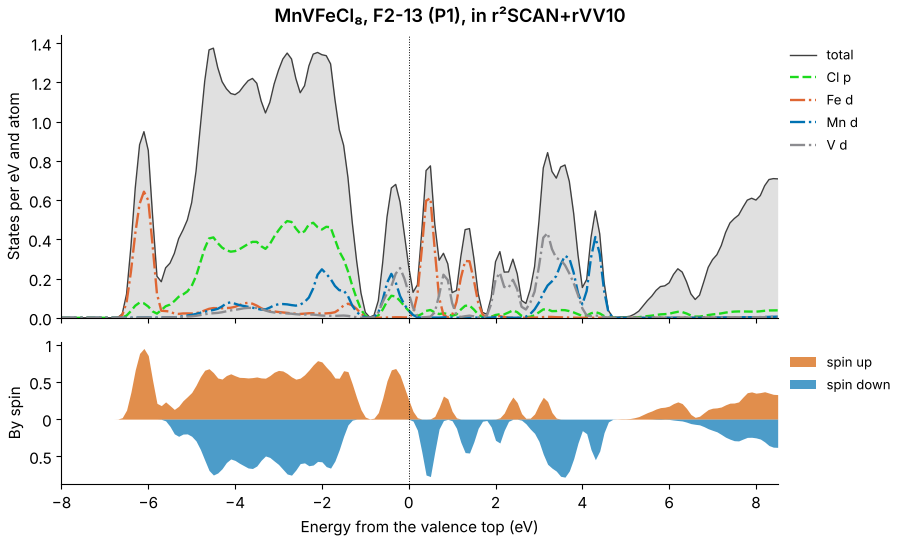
Density of states of F2-13, smeared by 0.1 eV. The gap on the k-mesh is 0.27 eV. The valence top has most weight on V d, and the conduction bottom on Fe d. No bands along a path were calculated for this cell of 44 atoms.

F2-163, an ordering of polymorph F2, has 44 atoms in the cell that was calculated.
The relaxation didn't finish. Its last structure:
P1; a 8.012, b 10.555, c 12.733, α 106.2, β 97.1, γ 98.8
Mn 0.305 0.873 0.933
Mn 0.937 0.627 0.809
Mn 0.801 0.378 0.931
Mn 0.699 0.122 0.068
V 0.435 0.127 0.806
V 0.182 0.124 0.561
V 0.313 0.377 0.438
V 0.685 0.622 0.565
Fe 0.075 0.371 0.194
Fe 0.201 0.622 0.072
Fe 0.576 0.879 0.198
Fe 0.807 0.875 0.436
Cl 0.478 0.124 0.628
Cl 0.141 0.134 0.742
Cl 0.019 0.380 0.371
Cl 0.122 0.612 0.241
Cl 0.113 0.889 0.492
Cl 0.362 0.368 0.255
Cl 0.494 0.362 0.875
Cl 0.375 0.891 0.755
Cl 0.753 0.636 0.389
Cl 0.739 0.861 0.611
Cl 0.126 0.379 0.007
Cl 0.769 0.375 0.129
Cl 0.007 0.136 0.123
Cl 0.383 0.612 0.504
Cl 0.382 0.125 0.991
Cl 0.737 0.126 0.869
Cl 0.976 0.621 0.624
Cl 0.632 0.633 0.740
Cl 0.517 0.879 0.374
Cl 0.620 0.111 0.245
Cl 0.615 0.388 0.493
Cl 0.859 0.864 0.253
Cl 0.999 0.860 0.874
Cl 0.877 0.395 0.755
Cl 0.261 0.137 0.389
Cl 0.233 0.365 0.609
Cl 0.618 0.872 0.007
Cl 0.263 0.868 0.131
Cl 0.492 0.634 0.126
Cl 0.880 0.113 0.505
Cl 0.895 0.629 0.001
Cl 0.247 0.623 0.881
Mn has 6 Cl at 2.31–2.66 Å; V has 6 Cl at 2.30–2.46 Å; Fe has 6 Cl at 2.31–2.53 Å.
By those neighbours, the Mn polyhedra share edges with one another and form chains; the V polyhedra share edges with one another and form isolated groups; the Fe polyhedra share edges with one another and form isolated groups. All the bonds between cations and anions together form sheets.
Volume 22.87 Å³/atom. Energy +7.2 meV/atom above DFT's lowest, where the learned potential had +9.4 above its own lowest of these.
On the final k-mesh, 2×2×1, the largest force is 0.168 eV/Å.
The gap is 0.04 eV, and direct.
The valence top lies at k = (0.000, 0.500, 0.000) in the calculated cell's axes in the down spin, and is 94% Fe d and 5% Cl p. Its inverse masses along x, y and z are 0.06, 0.04 and 0.02 per electron mass.
The conduction bottom lies at k = (0.000, 0.500, 0.000) in the calculated cell's axes in the down spin, and is 94% Fe d and 6% Cl p. Its inverse masses along x, y and z are 0.18, 0.06 and 0.08 per electron mass.
The net moment's size is 46.24 μB for the 44 atoms, with Cl -0.01 to 0.16, Fe 3.82 to 3.96, V 1.61 to 1.76 and Mn 3.98 to 4.37 in the atoms' spheres.
The relaxation and the bands in r²SCAN+rVV10 took 22843 s on 60 CPU cores (Intel(R) Xeon(R) Processor), not counting earlier runs of it.
